# The search for the structures of Ba5MgZnFeAgBr18

The nominal charges in Ba5MgZnFeAgBr18 are Ba +2, Mg +2, Zn +2, Fe +2, Ag +2 and Br -1. A search relaxed 29387 starts, in cells of up to 54 atoms, and found 3510 distinct states, numbered from the lowest. These energies come from a learned interatomic potential, not from DFT, and are for static structures at zero pressure. They are in meV per atom above the lowest state. A structure is given by its space group, its conventional cell in Å and degrees, and one atom of each site, with its Wyckoff position and fractional coordinates. Wave vectors and meshes refer to the primitive cell that was calculated, which isn't always the one printed. An atom's neighbours are those within 1.2 times the distance of its nearest, with each distance scaled by the two atoms' covalent radii, and any within the sum of those radii.

## The course of the search

Of the states, 32 lie within 5 meV/atom of the lowest, 144 within 10, 1483 within 25, 2976 within 50 and 3492 within 100. After the first search, 3 more lineages each began from starts of their own, and then all were merged. Before the merger the first search ended at +8.6 meV/atom, and the others at 0.0, +8.9 and +6.4. No start reached the lowest state directly: it came from changing or reordering another, so a lower state may well exist. Within 50 meV/atom of it, starts reached 2928 states, 2472 of them only once and 117 twice. By the Chao1 estimate about 25883 more in that range were missed.

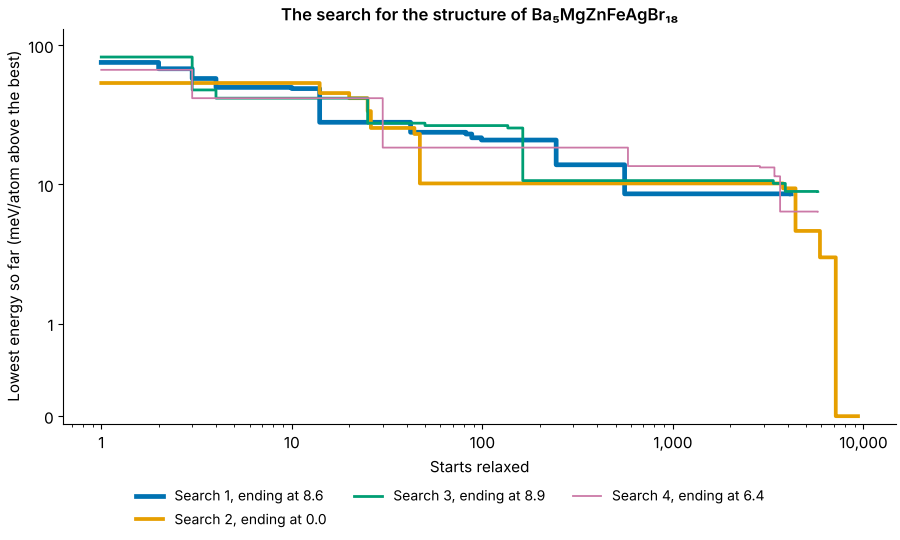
The lowest energy against the number of starts in 4 independent searches, which ended at 8.6, 0.0, 8.9 and 6.4 meV/atom above the lowest state. They were then merged, and 3,960 more starts, not shown, found nothing lower. The energy axis is linear up to 1 meV/atom and logarithmic above.

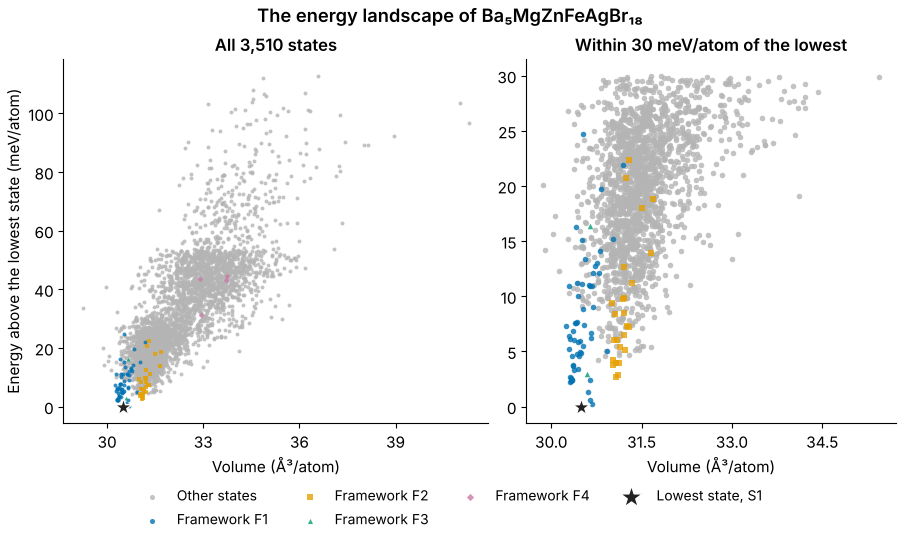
The energy and volume of the 3,510 states that the search relaxed fully, of which 1,869 lie within 30 meV/atom of the lowest. The lowest, S1, has space group P1 and 30.49 Å³/atom. Only the lower starts were followed to the end, so high states are under-counted. A framework's colour marks any state that loosely matches its geometry, in a cell of any size.

## The low-lying structures

S1, with 27 atoms in the cell that was calculated:
P1; a 9.133, b 9.607, c 9.726, α 100.4, β 98.6, γ 95.4
Ba 0.821 0.891 0.912
Ba 0.106 0.744 0.415
Ba 0.960 0.266 0.616
Ba 0.468 0.277 0.760
Ba 0.283 0.233 0.235
Mg 0.651 0.925 0.334
Zn 0.832 0.375 0.200
Fe 0.316 0.823 0.921
Ag 0.569 0.623 0.554
Br 0.083 0.742 0.752
Br 0.712 0.553 0.776
Br 0.060 0.479 0.139
Br 0.909 0.148 0.246
Br 0.214 0.078 0.501
Br 0.835 0.921 0.562
Br 0.446 0.732 0.348
Br 0.268 0.457 0.535
Br 0.379 0.603 0.952
Br 0.187 0.172 0.888
Br 0.524 0.995 0.094
Br 0.158 0.889 0.110
Br 0.797 0.756 0.188
Br 0.573 0.379 0.117
Br 0.844 0.508 0.445
Br 0.596 0.181 0.458
Br 0.789 0.205 0.867
Br 0.455 0.888 0.736
Ba has 8 or 9 Br at 3.15–3.69 Å; Mg has 5 Br at 2.55–2.67 Å; Zn has 4 Br at 2.39–2.47 Å; Fe has 5 Br at 2.30–2.57 Å; Ag has 3 Br at 2.58–3.01 Å (uncounted ones from 3.09).
Volume 30.49 Å³/atom. Energy 0.0 meV/atom.
By those neighbours, the Ba polyhedra share corners, edges and faces with one another and form a three-dimensional network; no two Mg share an anion; no two Zn share an anion; no two Fe share an anion; no two Ag share an anion. All the bonds between cations and anions together form a three-dimensional network.

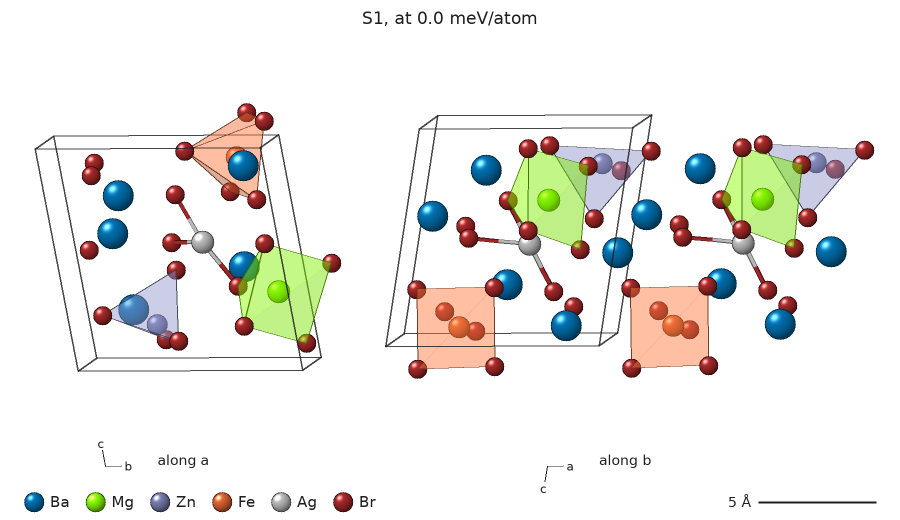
S1, at 0.0 meV/atom, seen along a (left) and along b (right), with its conventional cell outlined. Polyhedra are drawn round Mg, Zn and Fe, and the bonds of Ba are left out.

S2, with 54 atoms in the cell that was calculated:
P1; a 9.211, b 9.671, c 19.333, α 100.5, β 99.6, γ 95.2
Ba 0.847 0.914 0.458
Ba 0.100 0.757 0.205
Ba 0.967 0.279 0.308
Ba 0.466 0.292 0.382
Ba 0.278 0.243 0.117
Ba 0.802 0.892 0.955
Ba 0.132 0.747 0.711
Ba 0.951 0.267 0.803
Ba 0.465 0.293 0.884
Ba 0.286 0.243 0.624
Mg 0.647 0.944 0.170
Mg 0.842 0.379 0.580
Zn 0.829 0.387 0.103
Zn 0.654 0.839 0.650
Fe 0.334 0.836 0.467
Fe 0.305 0.834 0.960
Ag 0.569 0.642 0.279
Ag 0.592 0.539 0.761
Br 0.103 0.762 0.378
Br 0.716 0.573 0.389
Br 0.050 0.488 0.069
Br 0.904 0.160 0.126
Br 0.217 0.088 0.252
Br 0.837 0.940 0.285
Br 0.442 0.756 0.180
Br 0.268 0.467 0.268
Br 0.393 0.613 0.476
Br 0.185 0.173 0.444
Br 0.512 0.007 0.047
Br 0.147 0.901 0.055
Br 0.786 0.771 0.097
Br 0.570 0.391 0.062
Br 0.848 0.523 0.226
Br 0.598 0.197 0.232
Br 0.799 0.235 0.439
Br 0.478 0.922 0.383
Br 0.070 0.770 0.874
Br 0.720 0.560 0.896
Br 0.097 0.489 0.570
Br 0.924 0.153 0.618
Br 0.214 0.082 0.754
Br 0.812 0.929 0.765
Br 0.457 0.685 0.674
Br 0.257 0.463 0.775
Br 0.363 0.616 0.979
Br 0.184 0.188 0.945
Br 0.550 0.984 0.567
Br 0.178 0.896 0.560
Br 0.820 0.726 0.581
Br 0.562 0.364 0.556
Br 0.864 0.512 0.713
Br 0.589 0.240 0.737
Br 0.783 0.202 0.931
Br 0.444 0.882 0.866
Ba has 8 to 10 Br at 3.13–3.89 Å (uncounted ones from 3.77); Mg has 5 Br at 2.53–2.77 Å; Zn has 4 Br at 2.39–2.47 Å; Fe has 5 Br at 2.30–2.63 Å; Ag has 2 or 4 Br at 2.54–2.84 Å.
Volume 30.68 Å³/atom. Energy +0.3 meV/atom.
By those neighbours, the Ba polyhedra share corners, edges and faces with one another and form a three-dimensional network; no two Mg share an anion; no two Zn share an anion; no two Fe share an anion; no two Ag share an anion. All the bonds between cations and anions together form a three-dimensional network.

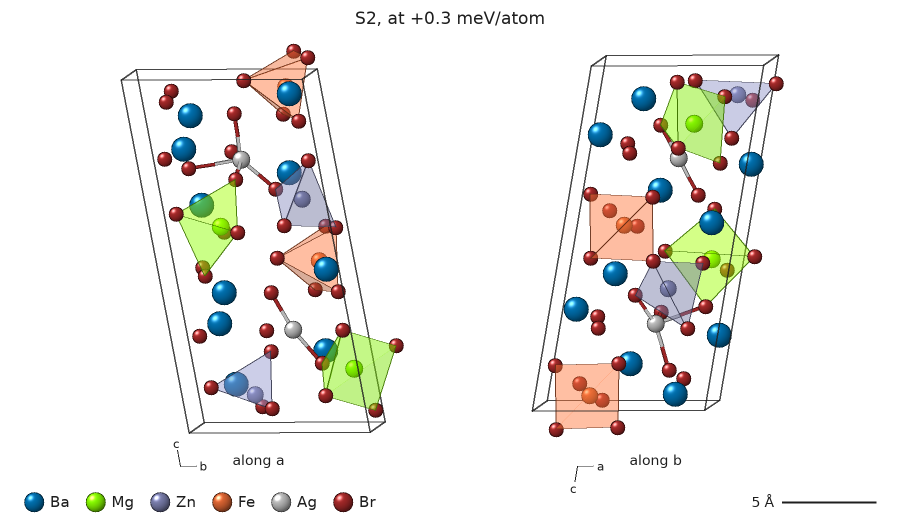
S2, at +0.3 meV/atom, seen along a (left) and along b (right), with its conventional cell outlined. Polyhedra are drawn round Mg, Zn and Fe, and the bonds of Ba are left out.

S3, with 54 atoms in the cell that was calculated:
P1; a 9.664, b 9.668, c 18.426, α 95.5, β 99.7, γ 100.4
Ba 0.087 0.103 0.587
Ba 0.586 0.254 0.934
Ba 0.377 0.732 0.522
Ba 0.240 0.718 0.768
Ba 0.767 0.766 0.857
Ba 0.084 0.094 0.088
Ba 0.576 0.253 0.448
Ba 0.399 0.734 0.024
Ba 0.228 0.701 0.271
Ba 0.748 0.755 0.362
Mg 0.668 0.067 0.672
Mg 0.844 0.626 0.080
Zn 0.795 0.620 0.587
Zn 0.689 0.159 0.179
Fe 0.087 0.169 0.843
Fe 0.059 0.167 0.339
Ag 0.445 0.375 0.714
Ag 0.486 0.460 0.201
Br 0.257 0.235 0.962
Br 0.216 0.441 0.643
Br 0.863 0.513 0.953
Br 0.747 0.846 0.548
Br 0.500 0.918 0.896
Br 0.434 0.074 0.581
Br 0.658 0.266 0.771
Br 0.465 0.540 0.862
Br 0.059 0.389 0.813
Br 0.118 0.827 0.909
Br 0.912 0.001 0.738
Br 0.892 0.110 0.919
Br 0.810 0.236 0.599
Br 0.883 0.614 0.716
Br 0.549 0.487 0.580
Br 0.540 0.819 0.703
Br 0.129 0.792 0.609
Br 0.273 0.110 0.774
Br 0.236 0.245 0.455
Br 0.212 0.424 0.144
Br 0.855 0.516 0.474
Br 0.765 0.849 0.040
Br 0.488 0.920 0.392
Br 0.457 0.065 0.100
Br 0.638 0.308 0.279
Br 0.449 0.539 0.378
Br 0.032 0.388 0.310
Br 0.101 0.820 0.410
Br 0.857 0.015 0.231
Br 0.875 0.101 0.419
Br 0.825 0.269 0.095
Br 0.879 0.635 0.220
Br 0.574 0.490 0.065
Br 0.519 0.755 0.207
Br 0.125 0.771 0.104
Br 0.229 0.086 0.269
Ba has 8 or 9 Br at 3.14–3.80 Å; Mg has 5 Br at 2.53–2.76 Å; Zn has 4 Br at 2.40–2.47 Å; Fe has 5 Br at 2.30–2.65 Å; Ag has 4 Br at 2.58–3.03 Å.
Volume 30.64 Å³/atom. Energy +0.6 meV/atom.
By those neighbours, the Ba polyhedra share corners, edges and faces with one another and form a three-dimensional network; no two Mg share an anion; no two Zn share an anion; no two Fe share an anion; no two Ag share an anion. All the bonds between cations and anions together form a three-dimensional network.

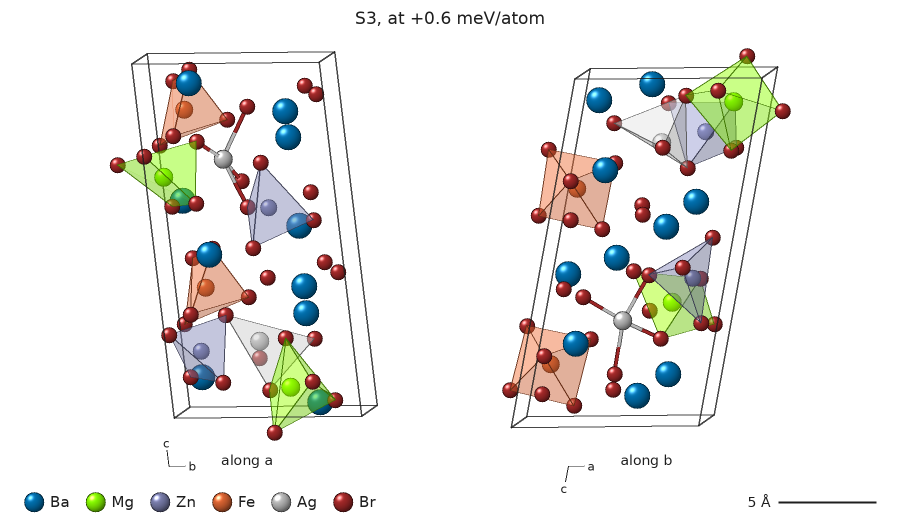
S3, at +0.6 meV/atom, seen along a (left) and along b (right), with its conventional cell outlined. Polyhedra are drawn round Mg, Zn, Fe and Ag where four to nine neighbours enclose it, and the bonds of Ba are left out.

S4, with 54 atoms in the cell that was calculated:
P1; a 9.661, b 9.679, c 18.376, α 95.0, β 99.5, γ 100.7
Ba 0.083 0.109 0.582
Ba 0.595 0.257 0.931
Ba 0.376 0.731 0.513
Ba 0.238 0.718 0.763
Ba 0.767 0.773 0.854
Ba 0.091 0.109 0.085
Ba 0.572 0.259 0.440
Ba 0.392 0.739 0.018
Ba 0.230 0.713 0.261
Ba 0.751 0.764 0.353
Mg 0.663 0.071 0.664
Mg 0.830 0.635 0.581
Zn 0.692 0.158 0.174
Zn 0.810 0.630 0.073
Fe 0.088 0.168 0.836
Fe 0.062 0.179 0.334
Ag 0.462 0.394 0.702
Ag 0.478 0.461 0.200
Br 0.261 0.230 0.953
Br 0.221 0.447 0.637
Br 0.870 0.527 0.960
Br 0.746 0.856 0.539
Br 0.499 0.922 0.888
Br 0.428 0.074 0.573
Br 0.655 0.265 0.765
Br 0.469 0.542 0.855
Br 0.060 0.391 0.809
Br 0.117 0.831 0.902
Br 0.905 0.004 0.731
Br 0.894 0.113 0.915
Br 0.808 0.245 0.593
Br 0.882 0.618 0.719
Br 0.564 0.499 0.573
Br 0.534 0.821 0.695
Br 0.111 0.785 0.599
Br 0.267 0.108 0.763
Br 0.235 0.262 0.452
Br 0.214 0.442 0.132
Br 0.851 0.517 0.456
Br 0.760 0.855 0.036
Br 0.489 0.925 0.384
Br 0.463 0.073 0.092
Br 0.640 0.310 0.272
Br 0.449 0.545 0.368
Br 0.034 0.397 0.300
Br 0.102 0.827 0.401
Br 0.866 0.019 0.227
Br 0.877 0.109 0.412
Br 0.828 0.272 0.090
Br 0.879 0.636 0.205
Br 0.560 0.488 0.058
Br 0.525 0.760 0.199
Br 0.138 0.798 0.100
Br 0.239 0.105 0.267
Ba has 8 or 9 Br at 3.15–3.78 Å (uncounted ones from 3.85); Mg has 5 Br at 2.51–2.79 Å; Zn has 4 Br at 2.39–2.51 Å; Fe has 5 Br at 2.30–2.66 Å; Ag has 4 Br at 2.60–3.02 Å.
Volume 30.60 Å³/atom. Energy +1.3 meV/atom.
By those neighbours, the Ba polyhedra share corners, edges and faces with one another and form a three-dimensional network; no two Mg share an anion; no two Zn share an anion; no two Fe share an anion; no two Ag share an anion. All the bonds between cations and anions together form a three-dimensional network.

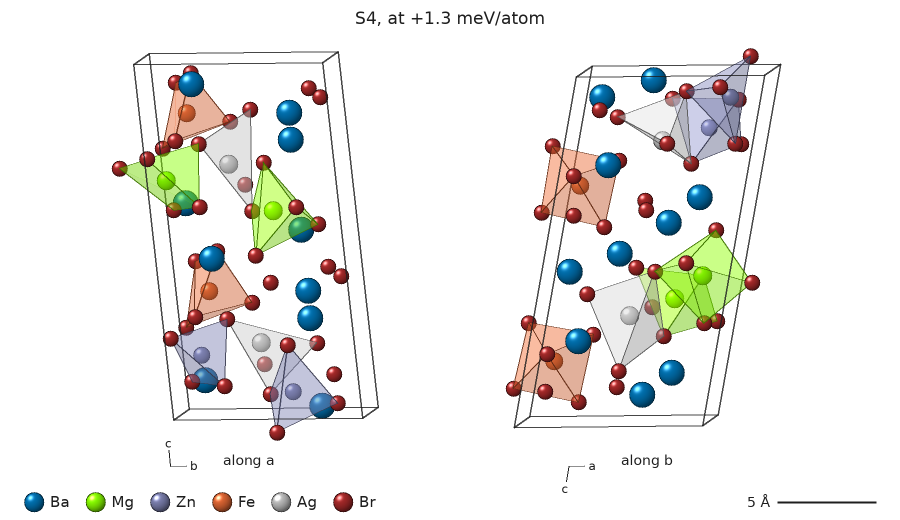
S4, at +1.3 meV/atom, seen along a (left) and along b (right), with its conventional cell outlined. Polyhedra are drawn round Mg, Zn, Fe and Ag, and the bonds of Ba are left out.

S5, with 54 atoms in the cell that was calculated:
P1; a 9.593, b 9.713, c 18.265, α 98.3, β 95.1, γ 101.6
Ba 0.892 0.915 0.412
Ba 0.745 0.422 0.054
Ba 0.278 0.619 0.479
Ba 0.281 0.764 0.230
Ba 0.234 0.236 0.138
Ba 0.896 0.918 0.910
Ba 0.746 0.417 0.554
Ba 0.273 0.619 0.978
Ba 0.276 0.762 0.732
Ba 0.227 0.233 0.642
Mg 0.927 0.336 0.327
Mg 0.367 0.164 0.415
Zn 0.916 0.357 0.826
Zn 0.378 0.193 0.915
Fe 0.827 0.921 0.158
Fe 0.825 0.918 0.659
Ag 0.613 0.536 0.293
Ag 0.620 0.557 0.784
Br 0.739 0.755 0.041
Br 0.550 0.769 0.357
Br 0.488 0.135 0.028
Br 0.144 0.245 0.455
Br 0.082 0.502 0.105
Br 0.929 0.567 0.418
Br 0.736 0.351 0.224
Br 0.461 0.537 0.134
Br 0.607 0.950 0.191
Br 0.167 0.887 0.089
Br 0.995 0.098 0.263
Br 0.889 0.114 0.079
Br 0.752 0.187 0.399
Br 0.380 0.120 0.276
Br 0.504 0.429 0.423
Br 0.184 0.466 0.298
Br 0.218 0.884 0.394
Br 0.893 0.738 0.227
Br 0.737 0.750 0.541
Br 0.550 0.777 0.858
Br 0.481 0.142 0.542
Br 0.155 0.241 0.956
Br 0.082 0.501 0.606
Br 0.921 0.574 0.919
Br 0.732 0.347 0.724
Br 0.458 0.535 0.637
Br 0.604 0.947 0.692
Br 0.165 0.884 0.590
Br 0.993 0.089 0.760
Br 0.884 0.110 0.578
Br 0.772 0.201 0.898
Br 0.382 0.119 0.784
Br 0.510 0.443 0.920
Br 0.167 0.454 0.800
Br 0.208 0.869 0.893
Br 0.886 0.729 0.726
Ba has 9 Br at 3.14–3.82 Å; Mg has 5 Br at 2.52–2.76 Å; Zn has 4 Br at 2.40–2.51 Å; Fe has 5 Br at 2.31–2.57 Å; Ag has 3 or 5 Br at 2.59–3.11 Å (uncounted ones from 3.12).
Volume 30.31 Å³/atom. Energy +2.2 meV/atom.
By those neighbours, the Ba polyhedra share corners, edges and faces with one another and form a three-dimensional network; no two Mg share an anion; no two Zn share an anion; no two Fe share an anion; no two Ag share an anion. All the bonds between cations and anions together form a three-dimensional network.

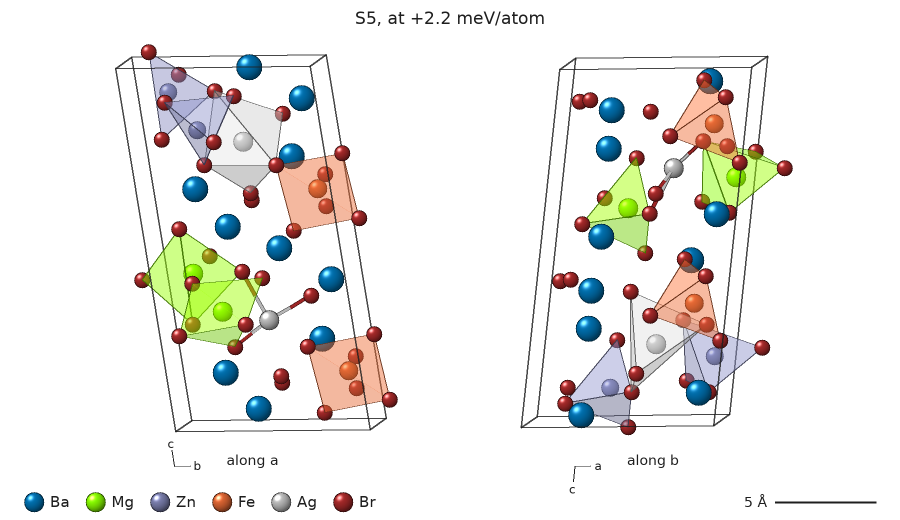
S5, at +2.2 meV/atom, seen along a (left) and along b (right), with its conventional cell outlined. Polyhedra are drawn round Mg, Zn, Fe and Ag where four to nine neighbours enclose it, and the bonds of Ba are left out.

S6, with 54 atoms in the cell that was calculated:
P1; a 12.214, b 12.327, c 12.639, α 73.6, β 70.0, γ 68.6
Ba 0.497 0.421 0.394
Ba 0.527 0.893 0.214
Ba 0.471 0.153 0.805
Ba 0.287 0.473 0.990
Ba 0.092 0.141 0.133
Ba 0.992 0.923 0.901
Ba 0.029 0.389 0.714
Ba 0.964 0.649 0.302
Ba 0.792 0.973 0.483
Ba 0.593 0.644 0.637
Mg 0.307 0.030 0.619
Mg 0.852 0.311 0.516
Zn 0.808 0.545 0.103
Zn 0.372 0.826 0.001
Fe 0.714 0.208 0.110
Fe 0.216 0.704 0.606
Ag 0.285 0.254 0.330
Ag 0.809 0.752 0.808
Br 0.702 0.053 0.031
Br 0.301 0.467 0.246
Br 0.281 0.857 0.196
Br 0.736 0.504 0.411
Br 0.187 0.316 0.893
Br 0.332 0.236 0.596
Br 0.319 0.030 0.415
Br 0.360 0.174 0.096
Br 0.583 0.367 0.021
Br 0.436 0.452 0.730
Br 0.284 0.812 0.708
Br 0.421 0.691 0.463
Br 0.073 0.115 0.680
Br 0.974 0.146 0.403
Br 0.044 0.385 0.456
Br 0.011 0.444 0.152
Br 0.145 0.723 0.060
Br 0.585 0.149 0.304
Br 0.208 0.544 0.533
Br 0.809 0.971 0.740
Br 0.772 0.368 0.713
Br 0.245 0.002 0.901
Br 0.685 0.817 0.393
Br 0.826 0.745 0.091
Br 0.817 0.534 0.912
Br 0.865 0.674 0.592
Br 0.089 0.860 0.512
Br 0.936 0.950 0.223
Br 0.783 0.313 0.208
Br 0.920 0.193 0.963
Br 0.585 0.614 0.179
Br 0.465 0.654 0.913
Br 0.558 0.888 0.952
Br 0.528 0.939 0.656
Br 0.656 0.228 0.559
Br 0.086 0.650 0.800
Ba has 9 Br at 3.14–3.84 Å; Mg has 5 Br at 2.53–2.76 Å; Zn has 4 or 5 Br at 2.39–2.87 Å; Fe has 5 Br at 2.30–2.58 Å; Ag has 3 Br at 2.59–2.93 Å.
Volume 30.32 Å³/atom. Energy +2.3 meV/atom.
By those neighbours, the Ba polyhedra share corners, edges and faces with one another and form a three-dimensional network; no two Mg share an anion; no two Zn share an anion; no two Fe share an anion; no two Ag share an anion. All the bonds between cations and anions together form a three-dimensional network.

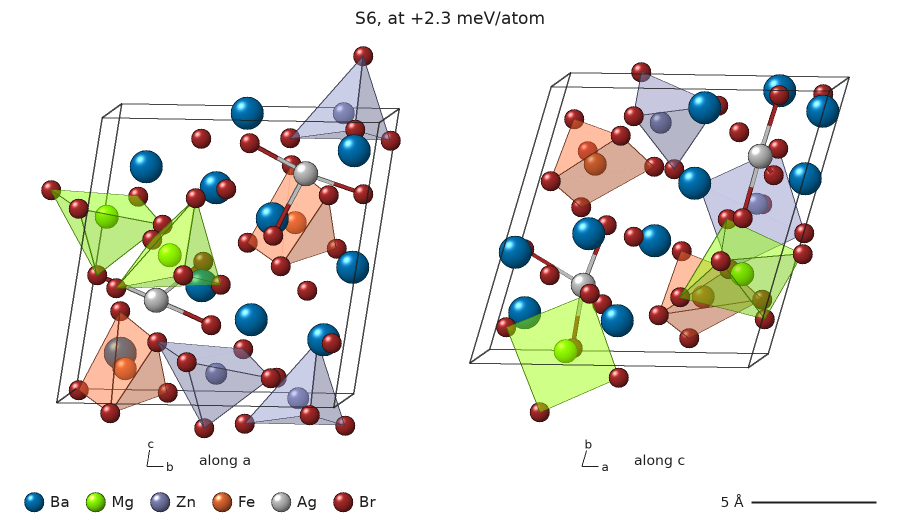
S6, at +2.3 meV/atom, seen along a (left) and along c (right), with its conventional cell outlined. Polyhedra are drawn round Mg, Zn and Fe, and the bonds of Ba are left out.

S7, with 54 atoms in the cell that was calculated:
P1; a 9.136, b 9.697, c 19.214, α 101.3, β 95.2, γ 98.4
Ba 0.182 0.087 0.553
Ba 0.893 0.583 0.628
Ba 0.048 0.376 0.860
Ba 0.546 0.232 0.859
Ba 0.725 0.759 0.886
Ba 0.175 0.078 0.053
Ba 0.895 0.579 0.127
Ba 0.038 0.389 0.368
Ba 0.530 0.242 0.362
Ba 0.715 0.768 0.384
Mg 0.177 0.834 0.817
Mg 0.350 0.657 0.036
Zn 0.353 0.656 0.542
Zn 0.164 0.802 0.311
Fe 0.683 0.081 0.586
Fe 0.685 0.075 0.089
Ag 0.420 0.459 0.695
Ag 0.431 0.440 0.187
Br 0.918 0.248 0.629
Br 0.618 0.052 0.696
Br 0.925 0.859 0.758
Br 0.093 0.750 0.927
Br 0.408 0.530 0.908
Br 0.166 0.437 0.542
Br 0.553 0.652 0.634
Br 0.794 0.491 0.959
Br 0.829 0.109 0.919
Br 0.546 0.257 0.054
Br 0.476 0.906 0.504
Br 0.844 0.890 0.556
Br 0.206 0.808 0.618
Br 0.454 0.876 0.810
Br 0.159 0.570 0.748
Br 0.731 0.461 0.770
Br 0.285 0.227 0.726
Br 0.546 0.268 0.556
Br 0.917 0.244 0.130
Br 0.289 0.220 0.222
Br 0.937 0.861 0.258
Br 0.084 0.760 0.424
Br 0.783 0.503 0.461
Br 0.167 0.425 0.035
Br 0.555 0.646 0.133
Br 0.729 0.464 0.272
Br 0.620 0.046 0.199
Br 0.812 0.115 0.415
Br 0.477 0.898 0.003
Br 0.843 0.883 0.058
Br 0.203 0.804 0.121
Br 0.425 0.883 0.311
Br 0.156 0.553 0.247
Br 0.398 0.547 0.416
Br 0.208 0.135 0.396
Br 0.218 0.111 0.891
Ba has 8 or 9 Br at 3.15–3.72 Å; Mg has 5 Br at 2.52–2.74 Å; Zn has 4 or 5 Br at 2.40–2.79 Å; Fe has 5 Br at 2.30–2.57 Å; Ag has 3 or 4 Br at 2.57–3.06 Å (uncounted ones from 3.10).
Volume 30.35 Å³/atom. Energy +2.4 meV/atom.
By those neighbours, the Ba polyhedra share corners, edges and faces with one another and form a three-dimensional network; no two Mg share an anion; no two Zn share an anion; no two Fe share an anion; no two Ag share an anion. All the bonds between cations and anions together form a three-dimensional network.

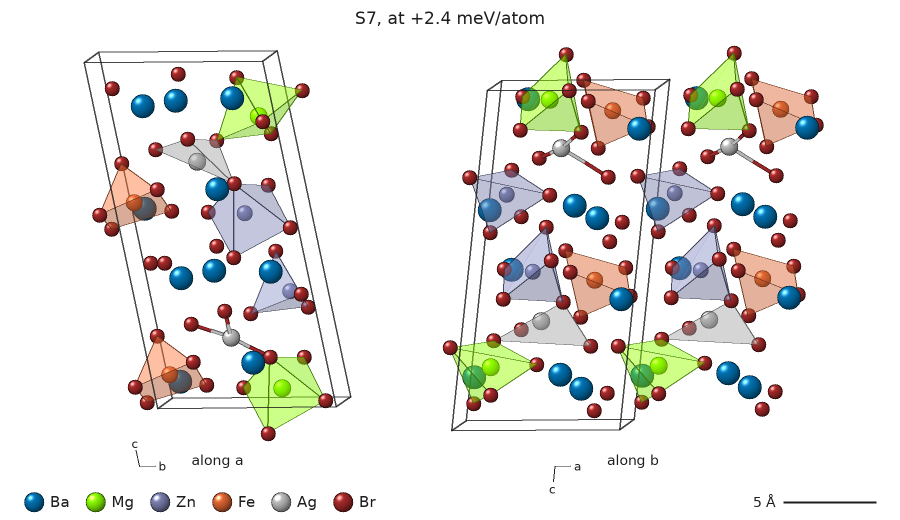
S7, at +2.4 meV/atom, seen along a (left) and along b (right), with its conventional cell outlined. Polyhedra are drawn round Mg, Zn, Fe and Ag where four to nine neighbours enclose it, and the bonds of Ba are left out.

S8, with 54 atoms in the cell that was calculated:
P1; a 9.579, b 9.757, c 18.360, α 98.6, β 94.6, γ 101.0
Ba 0.880 0.920 0.414
Ba 0.748 0.430 0.062
Ba 0.269 0.614 0.476
Ba 0.269 0.770 0.240
Ba 0.229 0.241 0.148
Ba 0.910 0.907 0.929
Ba 0.743 0.420 0.555
Ba 0.248 0.603 0.981
Ba 0.308 0.783 0.737
Ba 0.229 0.274 0.647
Mg 0.919 0.340 0.330
Mg 0.374 0.163 0.925
Zn 0.371 0.205 0.423
Zn 0.748 0.182 0.782
Fe 0.818 0.928 0.166
Fe 0.889 0.931 0.661
Ag 0.612 0.566 0.287
Ag 0.548 0.516 0.806
Br 0.725 0.761 0.052
Br 0.539 0.779 0.368
Br 0.486 0.152 0.055
Br 0.144 0.259 0.459
Br 0.078 0.506 0.116
Br 0.919 0.566 0.421
Br 0.730 0.359 0.230
Br 0.453 0.547 0.146
Br 0.604 0.959 0.207
Br 0.156 0.891 0.097
Br 0.991 0.101 0.269
Br 0.881 0.118 0.088
Br 0.748 0.192 0.403
Br 0.370 0.121 0.293
Br 0.512 0.446 0.424
Br 0.179 0.465 0.302
Br 0.198 0.877 0.406
Br 0.885 0.743 0.235
Br 0.759 0.764 0.552
Br 0.581 0.787 0.857
Br 0.468 0.149 0.538
Br 0.144 0.235 0.965
Br 0.080 0.535 0.611
Br 0.921 0.573 0.925
Br 0.721 0.386 0.731
Br 0.461 0.559 0.627
Br 0.638 0.968 0.694
Br 0.136 0.924 0.611
Br 0.995 0.137 0.768
Br 0.888 0.133 0.582
Br 0.728 0.169 0.908
Br 0.381 0.134 0.783
Br 0.498 0.432 0.939
Br 0.239 0.493 0.799
Br 0.240 0.888 0.903
Br 0.918 0.764 0.744
Ba has 8 or 9 Br at 3.15–3.76 Å; Mg has 5 Br at 2.52–2.70 Å; Zn has 4 Br at 2.36–2.51 Å; Fe has 5 or 6 Br at 2.30–2.62 Å; Ag has 4 Br at 2.61–3.08 Å (uncounted ones from 3.15).
Volume 30.65 Å³/atom. Energy +2.4 meV/atom.
By those neighbours, the Ba polyhedra share corners, edges and faces with one another and form a three-dimensional network; no two Mg share an anion; no two Zn share an anion; no two Fe share an anion; no two Ag share an anion. All the bonds between cations and anions together form a three-dimensional network.

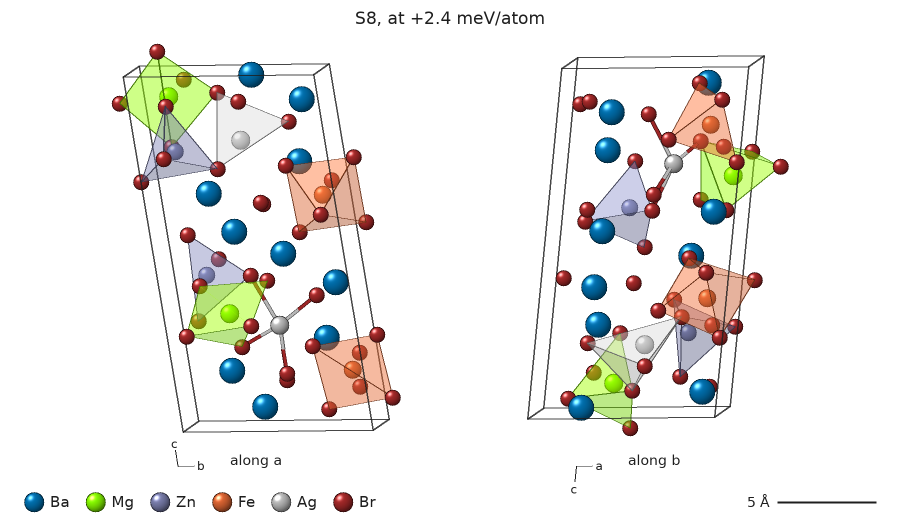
S8, at +2.4 meV/atom, seen along a (left) and along b (right), with its conventional cell outlined. Polyhedra are drawn round Mg, Zn, Fe and Ag where four to nine neighbours enclose it, and the bonds of Ba are left out.

S9, with 54 atoms in the cell that was calculated:
P1; a 9.135, b 9.607, c 19.401, α 101.4, β 98.4, γ 95.1
Ba 0.832 0.903 0.458
Ba 0.111 0.753 0.206
Ba 0.962 0.283 0.308
Ba 0.463 0.287 0.381
Ba 0.287 0.240 0.116
Ba 0.822 0.891 0.954
Ba 0.114 0.745 0.708
Ba 0.964 0.271 0.806
Ba 0.474 0.277 0.878
Ba 0.286 0.230 0.616
Mg 0.654 0.934 0.168
Mg 0.834 0.371 0.580
Zn 0.837 0.382 0.098
Zn 0.656 0.917 0.671
Fe 0.324 0.834 0.458
Fe 0.321 0.826 0.959
Ag 0.571 0.632 0.279
Ag 0.590 0.611 0.767
Br 0.090 0.751 0.374
Br 0.721 0.560 0.388
Br 0.064 0.485 0.067
Br 0.913 0.156 0.123
Br 0.216 0.089 0.249
Br 0.839 0.937 0.283
Br 0.451 0.739 0.173
Br 0.272 0.466 0.267
Br 0.388 0.612 0.471
Br 0.181 0.167 0.441
Br 0.528 0.000 0.047
Br 0.161 0.895 0.054
Br 0.802 0.764 0.094
Br 0.577 0.383 0.057
Br 0.848 0.520 0.221
Br 0.600 0.192 0.231
Br 0.792 0.225 0.440
Br 0.463 0.901 0.366
Br 0.088 0.738 0.875
Br 0.721 0.549 0.883
Br 0.086 0.489 0.568
Br 0.923 0.150 0.618
Br 0.220 0.080 0.749
Br 0.842 0.919 0.781
Br 0.454 0.736 0.673
Br 0.281 0.459 0.766
Br 0.389 0.608 0.975
Br 0.193 0.176 0.942
Br 0.530 0.996 0.546
Br 0.164 0.887 0.554
Br 0.800 0.765 0.595
Br 0.557 0.385 0.558
Br 0.850 0.502 0.713
Br 0.607 0.169 0.726
Br 0.795 0.206 0.932
Br 0.458 0.888 0.866
Ba has 9 Br at 3.15–3.85 Å; Mg has 5 Br at 2.52–2.75 Å; Zn has 4 or 5 Br at 2.39–2.80 Å; Fe has 5 Br at 2.30–2.58 Å; Ag has 3 or 4 Br at 2.59–3.06 Å (uncounted ones from 3.11).
Volume 30.35 Å³/atom. Energy +2.4 meV/atom.
By those neighbours, the Ba polyhedra share corners, edges and faces with one another and form a three-dimensional network; no two Mg share an anion; no two Zn share an anion; no two Fe share an anion; no two Ag share an anion. All the bonds between cations and anions together form a three-dimensional network.

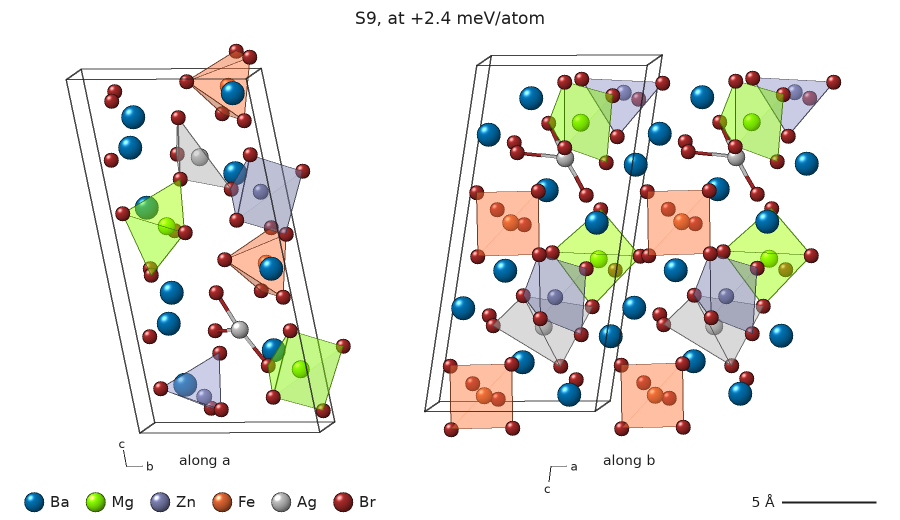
S9, at +2.4 meV/atom, seen along a (left) and along b (right), with its conventional cell outlined. Polyhedra are drawn round Mg, Zn, Fe and Ag where four to nine neighbours enclose it, and the bonds of Ba are left out.

S10, with 54 atoms in the cell that was calculated:
P1; a 9.602, b 9.709, c 18.264, α 98.3, β 95.1, γ 101.6
Ba 0.891 0.909 0.412
Ba 0.746 0.429 0.057
Ba 0.272 0.620 0.478
Ba 0.279 0.762 0.232
Ba 0.236 0.236 0.142
Ba 0.897 0.923 0.910
Ba 0.746 0.410 0.552
Ba 0.279 0.618 0.980
Ba 0.279 0.763 0.731
Ba 0.226 0.232 0.639
Mg 0.926 0.332 0.325
Mg 0.372 0.165 0.914
Zn 0.372 0.192 0.416
Zn 0.918 0.362 0.827
Fe 0.821 0.922 0.157
Fe 0.830 0.918 0.660
Ag 0.620 0.548 0.289
Ag 0.610 0.544 0.788
Br 0.730 0.759 0.039
Br 0.549 0.771 0.358
Br 0.493 0.143 0.039
Br 0.146 0.243 0.454
Br 0.083 0.502 0.106
Br 0.924 0.560 0.418
Br 0.733 0.349 0.224
Br 0.461 0.539 0.136
Br 0.604 0.952 0.194
Br 0.170 0.888 0.091
Br 0.994 0.093 0.262
Br 0.889 0.115 0.080
Br 0.754 0.183 0.398
Br 0.380 0.120 0.286
Br 0.509 0.441 0.424
Br 0.183 0.460 0.298
Br 0.205 0.868 0.392
Br 0.885 0.733 0.223
Br 0.747 0.746 0.544
Br 0.551 0.776 0.857
Br 0.475 0.134 0.531
Br 0.154 0.243 0.959
Br 0.081 0.501 0.607
Br 0.927 0.581 0.920
Br 0.736 0.350 0.725
Br 0.458 0.532 0.638
Br 0.607 0.946 0.690
Br 0.164 0.884 0.590
Br 0.994 0.096 0.761
Br 0.884 0.108 0.578
Br 0.772 0.206 0.899
Br 0.383 0.120 0.776
Br 0.506 0.432 0.920
Br 0.169 0.460 0.802
Br 0.221 0.885 0.895
Br 0.893 0.735 0.732
Ba has 9 Br at 3.15–3.82 Å (uncounted ones from 3.84); Mg has 5 Br at 2.52–2.77 Å; Zn has 4 Br at 2.40–2.52 Å; Fe has 5 Br at 2.30–2.57 Å; Ag has 4 Br at 2.59–3.05 Å.
Volume 30.33 Å³/atom. Energy +2.6 meV/atom.
By those neighbours, the Ba polyhedra share corners, edges and faces with one another and form a three-dimensional network; no two Mg share an anion; no two Zn share an anion; no two Fe share an anion; no two Ag share an anion. All the bonds between cations and anions together form a three-dimensional network.

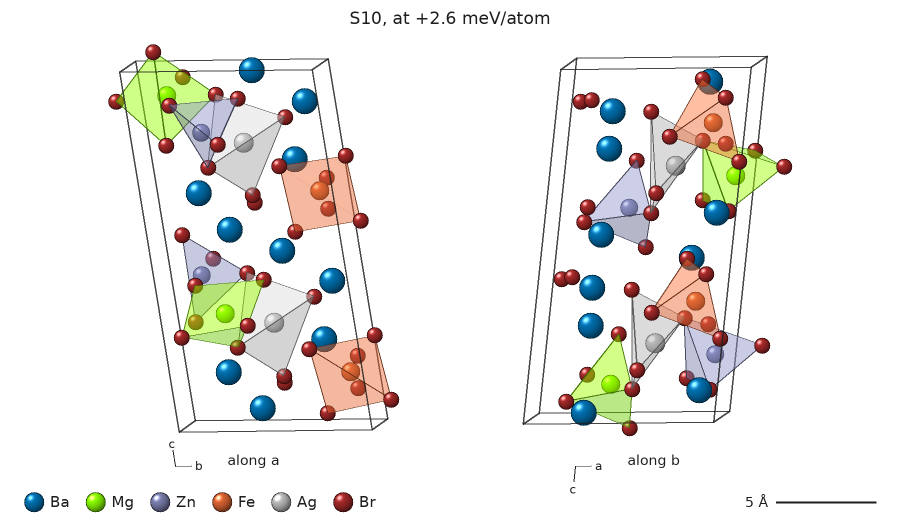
S10, at +2.6 meV/atom, seen along a (left) and along b (right), with its conventional cell outlined. Polyhedra are drawn round Mg, Zn, Fe and Ag, and the bonds of Ba are left out.

S11, with 54 atoms in the cell that was calculated:
P1; a 12.522, b 13.141, c 13.308, α 90.5, β 116.3, γ 117.5
Ba 0.907 0.063 0.921
Ba 0.036 0.451 0.920
Ba 0.752 0.611 0.694
Ba 0.542 0.197 0.791
Ba 0.216 0.378 0.646
Ba 0.378 0.291 0.361
Ba 0.743 0.144 0.210
Ba 0.567 0.676 0.264
Ba 0.234 0.876 0.159
Ba 0.376 0.786 0.875
Mg 0.641 0.145 0.500
Mg 0.360 0.862 0.525
Zn 0.115 0.502 0.323
Zn 0.709 0.734 0.987
Fe 0.315 0.303 0.005
Fe 0.007 0.901 0.572
Ag 0.906 0.485 0.475
Ag 0.976 0.880 0.287
Br 0.108 0.313 0.354
Br 0.896 0.808 0.943
Br 0.199 0.860 0.642
Br 0.186 0.322 0.104
Br 0.099 0.259 0.818
Br 0.772 0.201 0.726
Br 0.788 0.478 0.896
Br 0.451 0.357 0.910
Br 0.704 0.384 0.536
Br 0.456 0.367 0.628
Br 0.876 0.440 0.269
Br 0.542 0.930 0.743
Br 0.469 0.057 0.965
Br 0.222 0.095 0.990
Br 0.405 0.084 0.510
Br 0.185 0.112 0.640
Br 0.513 0.641 0.796
Br 0.105 0.042 0.200
Br 0.107 0.724 0.899
Br 0.866 0.207 0.489
Br 0.524 0.406 0.203
Br 0.846 0.679 0.477
Br 0.126 0.777 0.336
Br 0.749 0.656 0.148
Br 0.865 0.937 0.389
Br 0.531 0.909 0.450
Br 0.723 0.922 0.047
Br 0.490 0.867 0.160
Br 0.904 0.899 0.687
Br 0.839 0.239 0.020
Br 0.494 0.571 0.449
Br 0.270 0.628 0.521
Br 0.360 0.564 0.994
Br 0.199 0.596 0.197
Br 0.508 0.139 0.282
Br 0.095 0.528 0.697
Ba has 7 to 10 Br at 3.10–3.84 Å (uncounted ones from 3.87); Mg has 6 Br at 2.56–3.03 Å; Zn has 4 Br at 2.33–2.49 Å; Fe has 5 Br at 2.39–2.58 Å; Ag has 4 Br at 2.62–2.98 Å.
Volume 31.08 Å³/atom. Energy +2.7 meV/atom.
By those neighbours, the Ba polyhedra share corners, edges and faces with one another and form a three-dimensional network; the Mg polyhedra share edges with one another and form isolated groups; no two Zn share an anion; no two Fe share an anion; no two Ag share an anion. All the bonds between cations and anions together form a three-dimensional network.

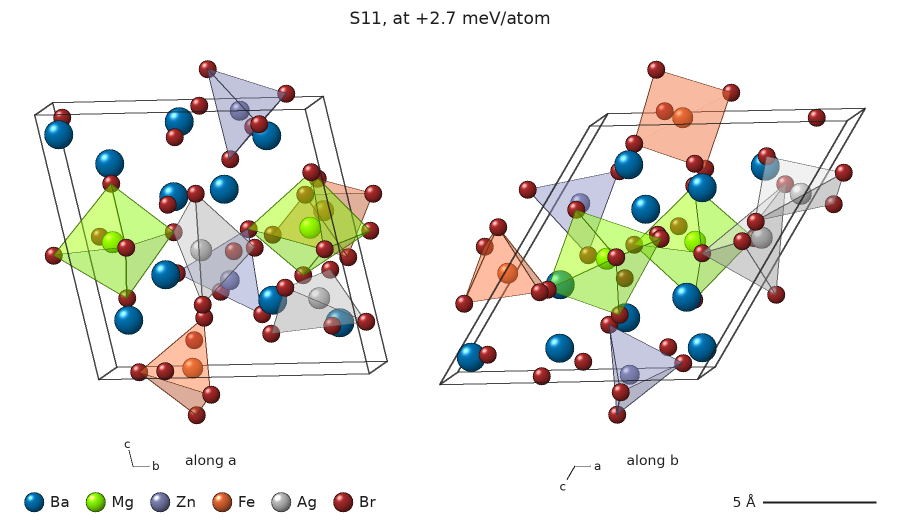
S11, at +2.7 meV/atom, seen along a (left) and along b (right), with its conventional cell outlined. Polyhedra are drawn round Mg, Zn, Fe and Ag, and the bonds of Ba are left out.

S12, with 54 atoms in the cell that was calculated:
P1; a 12.217, b 12.310, c 12.645, α 73.6, β 70.0, γ 68.7
Ba 0.494 0.421 0.400
Ba 0.526 0.893 0.215
Ba 0.468 0.149 0.804
Ba 0.290 0.474 0.984
Ba 0.090 0.146 0.137
Ba 0.992 0.924 0.895
Ba 0.029 0.389 0.714
Ba 0.966 0.653 0.304
Ba 0.788 0.974 0.489
Ba 0.594 0.641 0.634
Mg 0.304 0.032 0.618
Mg 0.350 0.814 0.012
Zn 0.868 0.325 0.505
Zn 0.809 0.540 0.107
Fe 0.715 0.207 0.109
Fe 0.213 0.706 0.608
Ag 0.303 0.253 0.317
Ag 0.782 0.756 0.825
Br 0.705 0.048 0.034
Br 0.308 0.471 0.241
Br 0.272 0.868 0.209
Br 0.741 0.502 0.409
Br 0.185 0.318 0.893
Br 0.326 0.239 0.597
Br 0.316 0.034 0.413
Br 0.361 0.177 0.094
Br 0.588 0.362 0.015
Br 0.435 0.451 0.725
Br 0.283 0.814 0.709
Br 0.419 0.693 0.463
Br 0.072 0.116 0.678
Br 0.964 0.155 0.412
Br 0.054 0.390 0.451
Br 0.015 0.445 0.153
Br 0.155 0.730 0.058
Br 0.585 0.151 0.302
Br 0.203 0.549 0.532
Br 0.800 0.969 0.746
Br 0.778 0.359 0.701
Br 0.238 0.007 0.903
Br 0.686 0.816 0.392
Br 0.830 0.741 0.091
Br 0.819 0.532 0.913
Br 0.862 0.673 0.595
Br 0.084 0.866 0.519
Br 0.936 0.952 0.228
Br 0.783 0.315 0.207
Br 0.921 0.192 0.964
Br 0.584 0.614 0.181
Br 0.473 0.646 0.904
Br 0.543 0.885 0.958
Br 0.523 0.938 0.656
Br 0.646 0.223 0.560
Br 0.085 0.651 0.803
Ba has 9 Br at 3.15–3.88 Å; Mg has 5 Br at 2.52–2.76 Å; Zn has 4 or 5 Br at 2.40–2.78 Å; Fe has 5 Br at 2.31–2.57 Å; Ag has 4 Br at 2.59–3.08 Å (uncounted ones from 3.17).
Volume 30.31 Å³/atom. Energy +2.7 meV/atom.
By those neighbours, the Ba polyhedra share corners, edges and faces with one another and form a three-dimensional network; no two Mg share an anion; no two Zn share an anion; no two Fe share an anion; no two Ag share an anion. All the bonds between cations and anions together form a three-dimensional network.

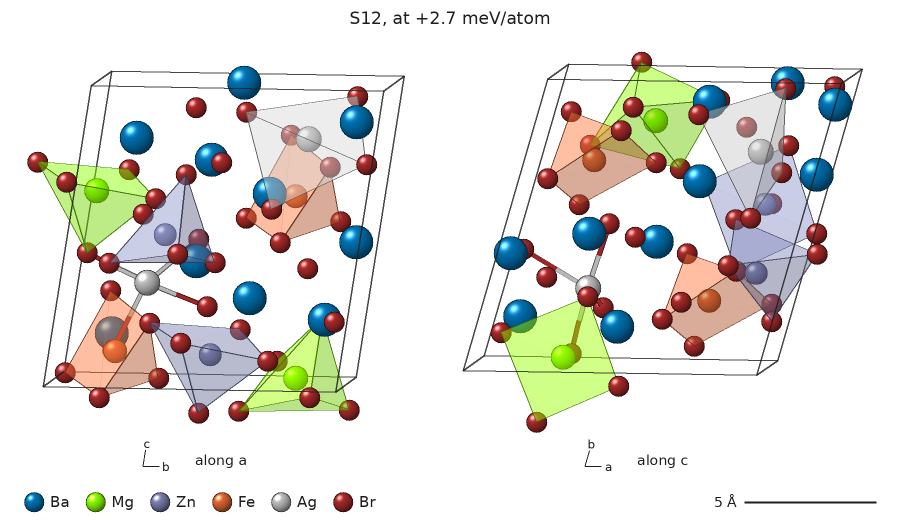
S12, at +2.7 meV/atom, seen along a (left) and along c (right), with its conventional cell outlined. Polyhedra are drawn round Mg, Zn, Fe and Ag where four to nine neighbours enclose it, and the bonds of Ba are left out.

S13, with 54 atoms in the cell that was calculated:
P1; a 12.703, b 13.094, c 13.267, α 89.6, β 63.6, γ 61.6
Ba 0.917 0.934 0.074
Ba 0.042 0.541 0.084
Ba 0.748 0.376 0.308
Ba 0.552 0.798 0.202
Ba 0.222 0.634 0.349
Ba 0.379 0.708 0.639
Ba 0.747 0.862 0.785
Ba 0.590 0.316 0.732
Ba 0.236 0.122 0.849
Ba 0.386 0.213 0.127
Mg 0.114 0.494 0.682
Mg 0.641 0.850 0.495
Zn 0.954 0.071 0.428
Zn 0.719 0.266 0.011
Fe 0.321 0.684 0.992
Fe 0.356 0.138 0.463
Ag 0.903 0.549 0.521
Ag 0.982 0.117 0.698
Br 0.110 0.687 0.638
Br 0.908 0.190 0.051
Br 0.233 0.144 0.364
Br 0.191 0.672 0.892
Br 0.101 0.738 0.179
Br 0.776 0.791 0.271
Br 0.795 0.517 0.106
Br 0.455 0.641 0.089
Br 0.707 0.605 0.463
Br 0.458 0.636 0.373
Br 0.872 0.564 0.729
Br 0.562 0.071 0.259
Br 0.474 0.943 0.031
Br 0.228 0.897 0.007
Br 0.409 0.916 0.481
Br 0.181 0.902 0.344
Br 0.524 0.362 0.203
Br 0.110 0.960 0.794
Br 0.113 0.269 0.112
Br 0.864 0.792 0.505
Br 0.529 0.591 0.794
Br 0.871 0.282 0.492
Br 0.137 0.217 0.659
Br 0.764 0.343 0.846
Br 0.858 0.041 0.629
Br 0.509 0.094 0.552
Br 0.726 0.082 0.954
Br 0.488 0.138 0.841
Br 0.829 0.090 0.328
Br 0.845 0.758 0.975
Br 0.491 0.429 0.560
Br 0.291 0.359 0.477
Br 0.370 0.439 0.003
Br 0.197 0.394 0.814
Br 0.513 0.858 0.714
Br 0.112 0.472 0.303
Ba has 7 to 10 Br at 3.11–3.79 Å (uncounted ones from 3.86); Mg has 4 or 6 Br at 2.50–2.87 Å; Zn has 4 Br at 2.34–2.52 Å; Fe has 5 or 6 Br at 2.42–2.69 Å; Ag has 4 Br at 2.60–3.00 Å.
Volume 31.10 Å³/atom. Energy +2.9 meV/atom.
By those neighbours, the Ba polyhedra share corners, edges and faces with one another and form a three-dimensional network; no two Mg share an anion; no two Zn share an anion; no two Fe share an anion; no two Ag share an anion. All the bonds between cations and anions together form a three-dimensional network.

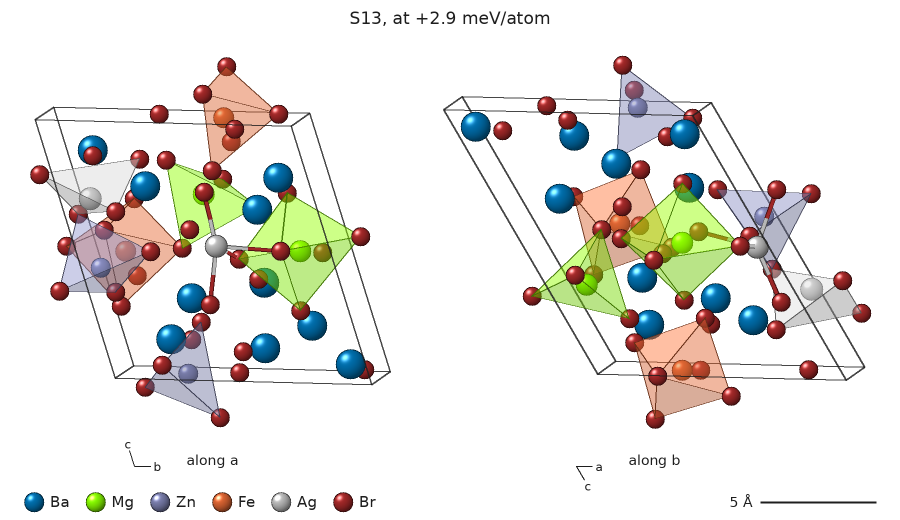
S13, at +2.9 meV/atom, seen along a (left) and along b (right), with its conventional cell outlined. Polyhedra are drawn round Mg, Zn, Fe and Ag where four to nine neighbours enclose it, and the bonds of Ba are left out.

S14, with 27 atoms in the cell that was calculated:
P1; a 9.073, b 9.379, c 10.120, α 104.2, β 96.1, γ 94.1
Ba 0.826 0.893 0.932
Ba 0.091 0.757 0.405
Ba 0.013 0.387 0.689
Ba 0.487 0.248 0.775
Ba 0.276 0.213 0.242
Mg 0.301 0.829 0.906
Zn 0.822 0.367 0.206
Fe 0.646 0.925 0.330
Ag 0.565 0.612 0.560
Br 0.063 0.752 0.729
Br 0.711 0.544 0.785
Br 0.052 0.464 0.143
Br 0.902 0.136 0.242
Br 0.198 0.112 0.533
Br 0.817 0.933 0.532
Br 0.450 0.754 0.351
Br 0.273 0.490 0.500
Br 0.315 0.544 0.891
Br 0.221 0.117 0.914
Br 0.528 0.973 0.104
Br 0.146 0.859 0.116
Br 0.782 0.740 0.186
Br 0.569 0.372 0.118
Br 0.826 0.514 0.446
Br 0.578 0.177 0.448
Br 0.823 0.199 0.856
Br 0.491 0.878 0.740
Ba has 7 to 9 Br at 3.16–3.48 Å; Mg has 6 Br at 2.59–2.83 Å; Zn has 4 Br at 2.38–2.48 Å; Fe has 5 Br at 2.38–2.58 Å; Ag has 5 Br at 2.74–2.91 Å.
Volume 30.59 Å³/atom. Energy +3.0 meV/atom.
By those neighbours, the Ba polyhedra share corners, edges and faces with one another and form a three-dimensional network; no two Mg share an anion; no two Zn share an anion; no two Fe share an anion; no two Ag share an anion. All the bonds between cations and anions together form a three-dimensional network.

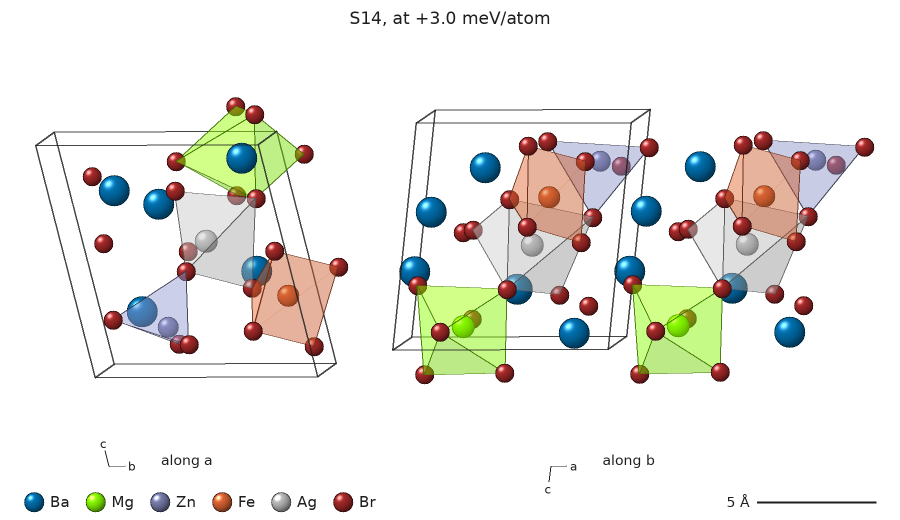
S14, at +3.0 meV/atom, seen along a (left) and along b (right), with its conventional cell outlined. Polyhedra are drawn round Mg, Zn, Fe and Ag, and the bonds of Ba are left out.

S23, with 54 atoms in the cell that was calculated:
P1; a 9.611, b 9.697, c 18.594, α 97.3, β 99.7, γ 99.7
Ba 0.080 0.084 0.585
Ba 0.580 0.264 0.924
Ba 0.232 0.576 0.496
Ba 0.250 0.724 0.772
Ba 0.766 0.768 0.856
Ba 0.082 0.089 0.082
Ba 0.574 0.245 0.447
Ba 0.405 0.743 0.022
Ba 0.232 0.713 0.271
Ba 0.736 0.742 0.363
Mg 0.665 0.058 0.667
Mg 0.847 0.628 0.079
Zn 0.794 0.631 0.590
Zn 0.687 0.177 0.175
Fe 0.090 0.175 0.843
Fe 0.049 0.169 0.335
Ag 0.455 0.341 0.682
Ag 0.482 0.463 0.194
Br 0.257 0.242 0.964
Br 0.210 0.426 0.646
Br 0.864 0.516 0.951
Br 0.760 0.850 0.547
Br 0.504 0.929 0.901
Br 0.429 0.079 0.582
Br 0.666 0.270 0.766
Br 0.465 0.549 0.864
Br 0.064 0.395 0.815
Br 0.120 0.832 0.912
Br 0.922 0.006 0.735
Br 0.891 0.112 0.915
Br 0.806 0.230 0.596
Br 0.886 0.613 0.714
Br 0.543 0.499 0.573
Br 0.549 0.825 0.708
Br 0.142 0.788 0.614
Br 0.282 0.114 0.778
Br 0.229 0.234 0.455
Br 0.202 0.415 0.155
Br 0.861 0.510 0.479
Br 0.768 0.851 0.039
Br 0.487 0.917 0.394
Br 0.448 0.069 0.107
Br 0.644 0.327 0.279
Br 0.438 0.531 0.375
Br 0.036 0.405 0.324
Br 0.091 0.812 0.412
Br 0.860 0.033 0.224
Br 0.870 0.095 0.412
Br 0.817 0.268 0.087
Br 0.882 0.643 0.219
Br 0.574 0.495 0.063
Br 0.522 0.758 0.207
Br 0.129 0.769 0.104
Br 0.228 0.089 0.271
Ba has 8 or 9 Br at 3.12–3.74 Å; Mg has 5 Br at 2.53–2.76 Å; Zn has 4 Br at 2.38–2.48 Å; Fe has 5 Br at 2.30–2.56 Å; Ag has 4 Br at 2.60–2.89 Å.
Volume 30.77 Å³/atom. Energy +4.2 meV/atom.
By those neighbours, the Ba polyhedra share corners, edges and faces with one another and form a three-dimensional network; no two Mg share an anion; no two Zn share an anion; no two Fe share an anion; no two Ag share an anion. All the bonds between cations and anions together form a three-dimensional network.

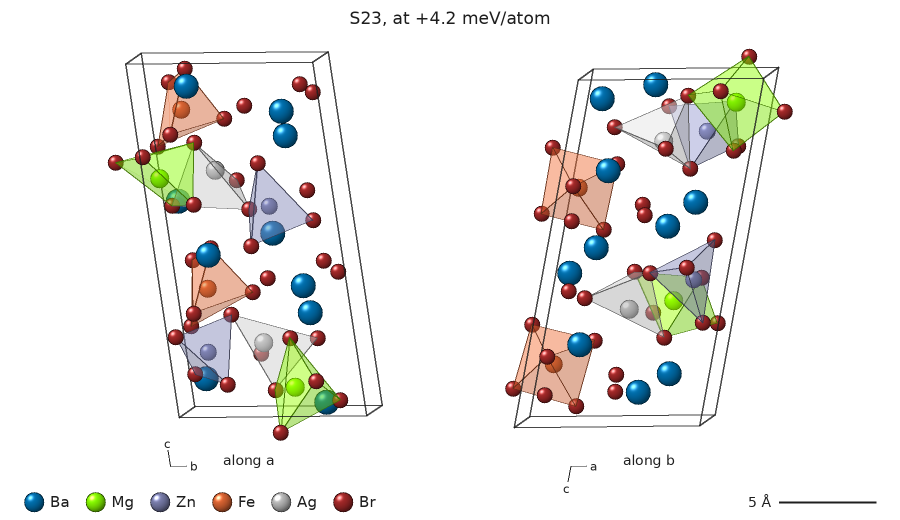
S23, at +4.2 meV/atom, seen along a (left) and along b (right), with its conventional cell outlined. Polyhedra are drawn round Mg, Zn, Fe and Ag, and the bonds of Ba are left out.

S27, with 54 atoms in the cell that was calculated:
P1; a 9.358, b 12.350, c 14.634, α 90.2, β 92.6, γ 90.6
Ba 0.305 0.331 0.330
Ba 0.133 0.197 0.999
Ba 0.535 0.482 0.009
Ba 0.346 0.332 0.678
Ba 0.842 0.838 0.997
Ba 0.305 0.831 0.830
Ba 0.132 0.697 0.499
Ba 0.535 0.983 0.509
Ba 0.346 0.832 0.178
Ba 0.842 0.338 0.497
Mg 0.080 0.520 0.103
Mg 0.080 0.021 0.602
Zn 0.573 0.587 0.428
Zn 0.573 0.087 0.928
Fe 0.914 0.430 0.794
Fe 0.914 0.930 0.294
Ag 0.637 0.638 0.698
Ag 0.638 0.138 0.198
Br 0.041 0.488 0.379
Br 0.437 0.280 0.131
Br 0.770 0.104 0.038
Br 0.318 0.561 0.191
Br 0.633 0.448 0.324
Br 0.824 0.362 0.937
Br 0.457 0.251 0.881
Br 0.831 0.594 0.107
Br 0.187 0.452 0.957
Br 0.709 0.372 0.699
Br 0.056 0.261 0.783
Br 0.144 0.731 0.012
Br 0.854 0.620 0.830
Br 0.066 0.497 0.664
Br 0.524 0.740 0.001
Br 0.035 0.330 0.173
Br 0.428 0.555 0.799
Br 0.377 0.007 0.014
Br 0.041 0.988 0.879
Br 0.437 0.780 0.631
Br 0.769 0.604 0.538
Br 0.318 0.061 0.691
Br 0.633 0.947 0.824
Br 0.824 0.862 0.437
Br 0.457 0.751 0.381
Br 0.831 0.095 0.607
Br 0.187 0.952 0.457
Br 0.709 0.872 0.199
Br 0.056 0.761 0.283
Br 0.144 0.231 0.512
Br 0.854 0.121 0.330
Br 0.066 0.998 0.165
Br 0.524 0.240 0.501
Br 0.035 0.831 0.672
Br 0.428 0.056 0.299
Br 0.377 0.507 0.514
Ba has 8 to 10 Br at 3.13–3.70 Å; Mg has 5 Br at 2.51–3.00 Å; Zn has 4 Br at 2.39–2.46 Å; Fe has 5 Br at 2.41–2.56 Å; Ag has 4 Br at 2.70–2.75 Å.
Volume 31.29 Å³/atom. Energy +4.6 meV/atom.
By those neighbours, the Ba polyhedra share corners, edges and faces with one another and form a three-dimensional network; no two Mg share an anion; no two Zn share an anion; no two Fe share an anion; no two Ag share an anion. All the bonds between cations and anions together form a three-dimensional network.

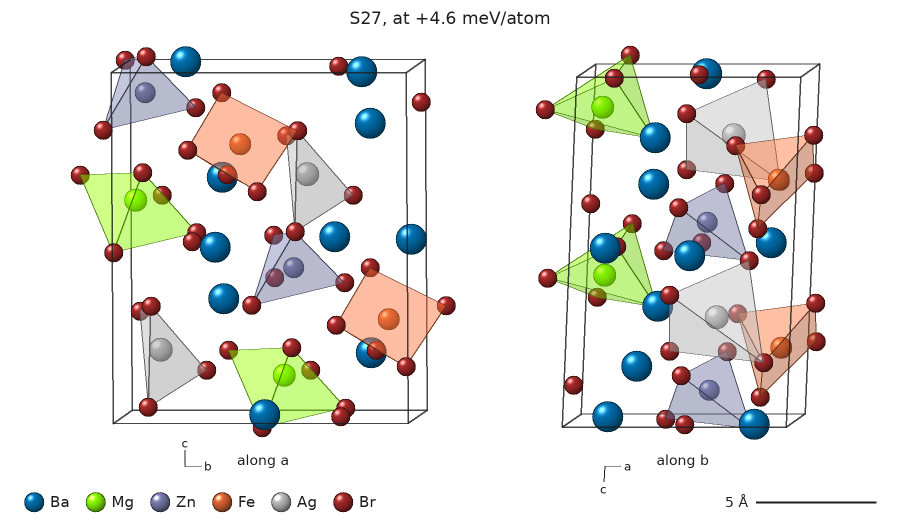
S27, at +4.6 meV/atom, seen along a (left) and along b (right), with its conventional cell outlined. Polyhedra are drawn round Mg, Zn, Fe and Ag, and the bonds of Ba are left out.

S32, with 27 atoms in the cell that was calculated:
P1; a 9.730, b 9.763, c 9.958, α 78.6, β 87.7, γ 65.1
Ba 0.283 0.453 0.192
Ba 0.393 0.176 0.697
Ba 0.761 0.450 0.860
Ba 0.585 0.836 0.237
Ba 0.848 0.197 0.369
Mg 0.003 0.585 0.505
Zn 0.147 0.128 0.059
Fe 0.211 0.693 0.714
Ag 0.820 0.968 0.882
Br 0.963 0.855 0.575
Br 0.112 0.764 0.934
Br 0.083 0.135 0.831
Br 0.388 0.158 0.036
Br 0.427 0.475 0.856
Br 0.580 0.520 0.194
Br 0.201 0.932 0.256
Br 0.334 0.856 0.632
Br 0.538 0.122 0.394
Br 0.712 0.219 0.673
Br 0.730 0.608 0.534
Br 0.081 0.492 0.766
Br 0.640 0.820 0.899
Br 0.950 0.715 0.253
Br 0.772 0.141 0.078
Br 0.115 0.299 0.463
Br 0.989 0.378 0.117
Br 0.306 0.541 0.501
Ba has 7 to 10 Br at 3.16–3.75 Å; Mg has 6 Br at 2.54–2.79 Å; Zn has 4 Br at 2.35–2.48 Å; Fe has 6 Br at 2.37–2.74 Å; Ag has 4 Br at 2.68–2.73 Å.
Volume 31.12 Å³/atom. Energy +4.9 meV/atom.
By those neighbours, the Ba polyhedra share corners, edges and faces with one another and form a three-dimensional network; no two Mg share an anion; no two Zn share an anion; no two Fe share an anion; no two Ag share an anion. All the bonds between cations and anions together form a three-dimensional network.

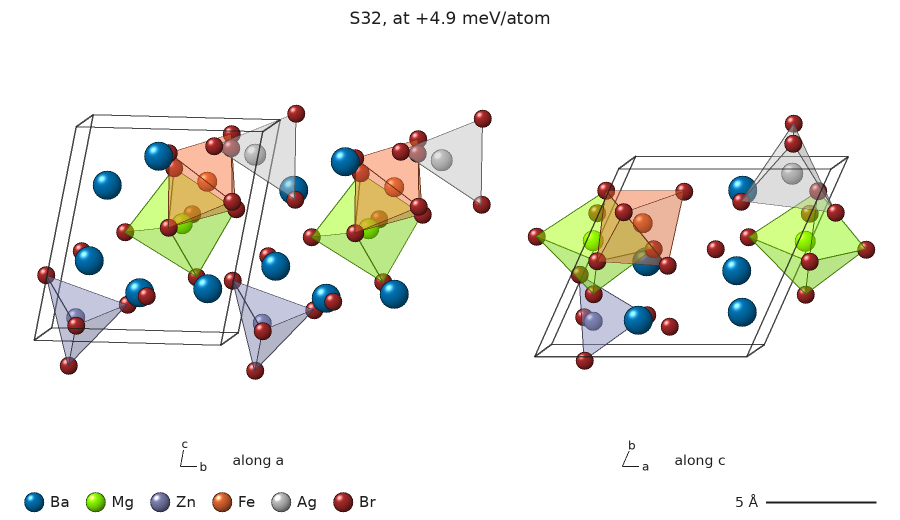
S32, at +4.9 meV/atom, seen along a (left) and along c (right), with its conventional cell outlined. Polyhedra are drawn round Mg, Zn, Fe and Ag, and the bonds of Ba are left out.

S58, with 27 atoms in the cell that was calculated:
P1; a 9.294, b 9.451, c 9.990, α 99.1, β 93.5, γ 104.2
Ba 0.801 0.215 0.019
Ba 0.192 0.382 0.434
Ba 0.706 0.552 0.629
Ba 0.956 0.781 0.231
Ba 0.402 0.613 0.044
Mg 0.570 0.072 0.351
Zn 0.884 0.065 0.647
Fe 0.283 0.066 0.973
Ag 0.323 0.835 0.585
Br 0.664 0.913 0.508
Br 0.027 0.660 0.519
Br 0.164 0.802 0.950
Br 0.894 0.320 0.731
Br 0.387 0.601 0.707
Br 0.082 0.051 0.510
Br 0.815 0.283 0.357
Br 0.858 0.920 0.825
Br 0.083 0.492 0.152
Br 0.321 0.860 0.313
Br 0.671 0.910 0.144
Br 0.470 0.236 0.535
Br 0.512 0.551 0.337
Br 0.715 0.535 0.975
Br 0.232 0.258 0.868
Br 0.477 0.203 0.150
Br 0.091 0.108 0.154
Br 0.470 0.017 0.818
Ba has 8 or 9 Br at 3.20–3.78 Å; Mg has 6 Br at 2.58–2.73 Å; Zn has 4 Br at 2.37–2.41 Å; Fe has 5 Br at 2.36–2.67 Å; Ag has 5 Br at 2.73–3.24 Å.
Volume 30.94 Å³/atom. Energy +6.4 meV/atom.
By those neighbours, the Ba polyhedra share corners, edges and faces with one another and form a three-dimensional network; no two Mg share an anion; no two Zn share an anion; no two Fe share an anion; no two Ag share an anion. All the bonds between cations and anions together form a three-dimensional network.

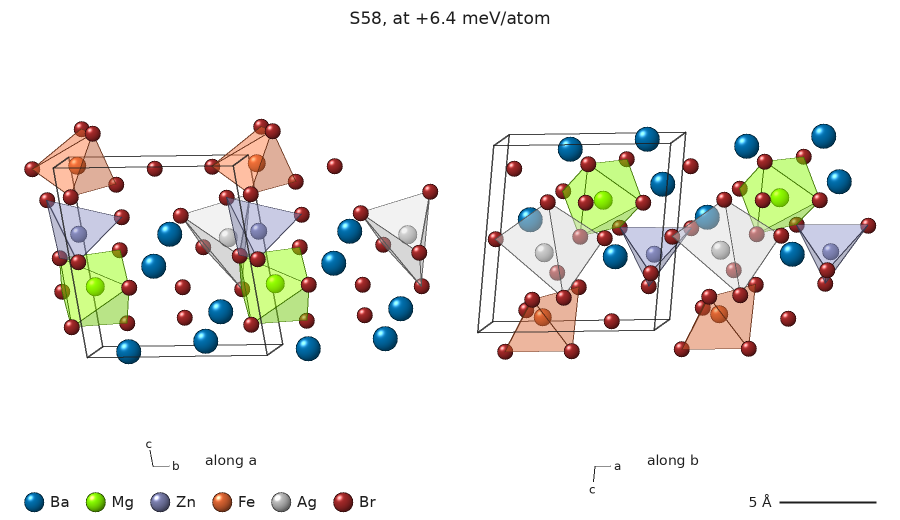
S58, at +6.4 meV/atom, seen along a (left) and along b (right), with its conventional cell outlined. Polyhedra are drawn round Mg, Zn, Fe and Ag, and the bonds of Ba are left out.

S193, with 27 atoms in the cell that was calculated:
P1; a 8.707, b 9.824, c 10.245, α 94.8, β 92.4, γ 91.4
Ba 0.264 0.095 0.139
Ba 0.900 0.603 0.292
Ba 0.992 0.395 0.780
Ba 0.768 0.847 0.775
Ba 0.400 0.614 0.034
Mg 0.403 0.142 0.682
Zn 0.177 0.768 0.607
Fe 0.735 0.139 0.207
Ag 0.481 0.444 0.505
Br 0.890 0.268 0.365
Br 0.325 0.204 0.451
Br 0.963 0.883 0.512
Br 0.114 0.721 0.831
Br 0.768 0.602 0.982
Br 0.121 0.400 0.089
Br 0.541 0.609 0.315
Br 0.756 0.554 0.607
Br 0.600 0.974 0.305
Br 0.698 0.161 0.717
Br 0.484 0.912 0.955
Br 0.898 0.031 0.052
Br 0.175 0.797 0.210
Br 0.425 0.876 0.595
Br 0.165 0.538 0.504
Br 0.381 0.405 0.775
Br 0.158 0.100 0.805
Br 0.571 0.282 0.094
Ba has 8 Br at 3.09–3.70 Å; Mg has 5 Br at 2.56–2.71 Å; Zn has 4 Br at 2.40–2.46 Å; Fe has 4 Br at 2.29–2.38 Å; Ag has 5 Br at 2.69–2.99 Å.
Volume 32.30 Å³/atom. Energy +11.0 meV/atom.
By those neighbours, the Ba polyhedra share corners, edges and faces with one another and form a three-dimensional network; no two Mg share an anion; no two Zn share an anion; no two Fe share an anion; no two Ag share an anion. All the bonds between cations and anions together form a three-dimensional network.

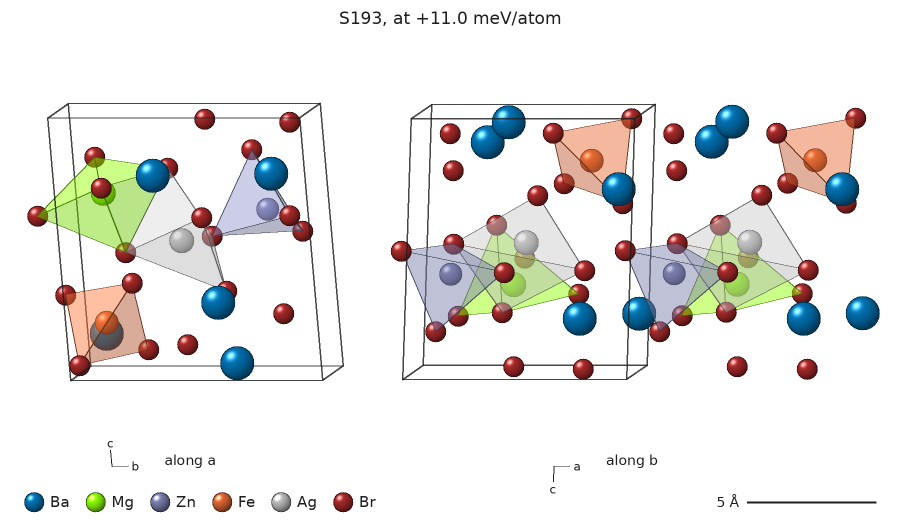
S193, at +11.0 meV/atom, seen along a (left) and along b (right), with its conventional cell outlined. Polyhedra are drawn round Mg, Zn, Fe and Ag, and the bonds of Ba are left out.

The lowest state's formation energy from the elements is -1.852 eV per atom. It lies at +36.9 meV/atom against the lowest mixture of the competing phases that were tried. At 0 K in this potential, Ba5MgZnFeAgBr18 is unstable against decomposition into FeBr3, AgBr, BaBr2, BaZnBr4 and MgBr2. In this potential, at 100, 200, 300, 450 and 600 K Ba5MgZnFeAgBr18 is unstable, and would split into AgBr, BaBr2, BaFe2Br8, BaZnBr4 and MgBr2; at 750 K it is unstable, and would split into AgBr, BaBr2, BaZnBr4, MgBr2 and Fe2Br6 gas; at 900 K it is unstable, and would split into AgBr, BaBr2, MgBr2, Fe2Br6 gas and ZnBr2 gas.
